# Absorption with the atoms in motion: Mn5Co3F26, polymorph F2

The nominal charges in Mn5Co3F26 are Mn +4, Co +2 and F -1.

## Absorption with the atoms in motion, of Mn5Co3F26 in polymorph F2

Structure: F2-14 (P1), 34 atoms; these results are for that ordering alone
Spins: parallel (F↑, Mn↑, Mn↑, Mn↑, Mn↑, Mn↑, Co↑, Co↑, Co↑), held fully ordered at every temperature; U − J: Mn 2.7 eV, Co 3.3 eV, from the calculation of the Hubbard U

Displacing a supercell's atoms lets light drive transitions that the static crystal forbids, by momentum or by symmetry, and it shifts and smears the allowed ones. So the independent-particle spectrum of the main supercell of 68 atoms, from the calculation of the gap against temperature, is compared at rest and as displaced for 300 K. Each is VASP's, in r²SCAN+rVV10+U at the held density, on a 4×4×2 mesh of 16 distinct wave vectors, with Gaussians of 0.1 eV. It is used up to 5.16 eV, within which the empty bands cover every transition. The density comes from one wave vector and the mesh need not have the crystal's symmetry, so directions that should be alike can differ a little.

### At rest

The least gap on the mesh is 1.1593 eV. VASP printed these diagonal components:

```
  frequency dependent IMAGINARY DIELECTRIC FUNCTION (independent particle, no local field effects) density-density
     E(ev)      X         Y         Z
    0.500000    0.000000    0.000000    0.000000
    0.600000    0.000000    0.000000    0.000000
    0.700000    0.000000    0.000000    0.000000
    0.800000    0.000000    0.000000    0.000000
    0.900000    0.000000    0.000000    0.000000
    1.000000    0.000000    0.000000    0.000000
    1.100000    0.000000    0.000000    0.000000
    1.200000    0.000003    0.000000    0.000000
    1.300000    0.000544    0.000028    0.000001
    1.400000    0.014698    0.003386    0.000067
    1.500000    0.089343    0.080525    0.000773
    1.600000    0.265260    0.356207    0.004942
    1.700000    0.334210    0.484793    0.026180
    1.800000    0.964634    1.221074    0.071107
    1.900000    1.935336    2.065678    0.077599
    2.000000    0.888830    0.991684    0.044412
    2.100000    0.732744    0.895102    0.117057
    2.200000    0.974646    0.955658    0.691976
    2.300000    0.894549    1.132828    1.572562
    2.400000    1.330226    1.583952    1.726019
    2.500000    2.145112    2.082403    1.936590
    2.600000    2.269331    2.614567    1.883651
    2.700000    3.347047    3.900119    1.398504
    2.800000    3.833664    4.185640    1.298785
    2.900000    2.508415    2.692895    1.149208
    3.000000    1.674026    1.792854    0.933749
    3.100000    1.132793    1.278789    0.771139
    3.200000    0.921877    0.995266    0.795494
    3.300000    0.976022    0.969141    1.123928
    3.400000    1.094171    1.066436    1.833850
    3.500000    1.124591    1.066902    2.586599
    3.600000    1.211916    1.064654    2.364590
    3.700000    1.182054    1.139903    1.733843
    3.800000    1.023059    1.058806    1.585678
    3.900000    0.924728    0.895847    1.911653
    4.000000    0.981478    0.914928    2.059043
    4.100000    1.259263    1.219684    1.719380
    4.200000    1.530445    1.420464    1.614974
    4.300000    1.471492    1.385280    1.741114
    4.400000    1.352324    1.304240    1.745779
    4.500000    1.303026    1.229247    1.539034
    4.600000    1.254761    1.153754    1.375093
    4.700000    1.265805    1.240726    1.430468
    4.800000    1.330317    1.411992    1.671791
    4.900000    1.485782    1.532871    2.053292
    5.000000    1.599412    1.622884    2.946013
    5.100000    1.670696    1.542094    3.648929
```

### At 300 K, pattern 1, forward

The least gap on the mesh is 0.6274 eV. VASP printed these diagonal components:

```
  frequency dependent IMAGINARY DIELECTRIC FUNCTION (independent particle, no local field effects) density-density
     E(ev)      X         Y         Z
    0.500000    0.000000    0.000000    0.000000
    0.600000    0.000000    0.000000    0.000000
    0.700000    0.000000    0.000000    0.000000
    0.800000    0.000000    0.000000    0.000000
    0.900000    0.000000    0.000000    0.000000
    1.000000    0.000020    0.000008    0.000001
    1.100000    0.004988    0.002364    0.000156
    1.200000    0.183108    0.118022    0.004007
    1.300000    1.066934    1.018285    0.022596
    1.400000    1.541146    2.158264    0.036524
    1.500000    1.203080    1.863317    0.061141
    1.600000    0.613528    0.743484    0.264068
    1.700000    0.303410    0.317880    0.986045
    1.800000    0.178255    0.193952    1.254552
    1.900000    0.184569    0.223455    0.948388
    2.000000    0.343704    0.330186    1.607800
    2.100000    1.060749    1.046003    1.524860
    2.200000    1.722604    2.258829    1.032440
    2.300000    1.659343    2.312625    1.018171
    2.400000    1.530529    2.020952    0.987499
    2.500000    2.145943    2.232758    0.939382
    2.600000    3.087979    2.782678    1.083562
    2.700000    2.939027    3.164824    1.341630
    2.800000    2.785817    3.157335    1.230172
    2.900000    2.206530    2.125364    1.055084
    3.000000    1.648785    1.644616    1.278253
    3.100000    1.432650    1.494066    1.720729
    3.200000    1.223436    1.166959    1.975194
    3.300000    1.242525    1.140527    1.786661
    3.400000    1.291818    1.164487    2.103347
    3.500000    1.305038    1.285949    2.162443
    3.600000    1.408851    1.546339    1.686401
    3.700000    1.585215    1.791200    1.574150
    3.800000    1.616557    1.598787    1.804073
    3.900000    1.364335    1.264252    2.098636
    4.000000    1.208778    1.164703    2.125048
    4.100000    1.201862    1.091204    1.848473
    4.200000    1.214471    1.100712    1.623174
    4.300000    1.210486    1.235394    1.661150
    4.400000    1.298943    1.360015    1.652232
    4.500000    1.431252    1.388563    1.600463
    4.600000    1.537013    1.392992    1.733995
    4.700000    1.604451    1.424086    2.112852
    4.800000    1.636824    1.447421    2.468272
    4.900000    1.567846    1.403651    2.355995
    5.000000    1.566739    1.456296    2.375057
    5.100000    1.599232    1.538026    2.444353
```

### At 300 K, pattern 1, reversed

The least gap on the mesh is 0.9188 eV. VASP printed these diagonal components:

```
  frequency dependent IMAGINARY DIELECTRIC FUNCTION (independent particle, no local field effects) density-density
     E(ev)      X         Y         Z
    0.500000    0.000000    0.000000    0.000000
    0.600000    0.000000    0.000000    0.000000
    0.700000    0.000000    0.000000    0.000000
    0.800000    0.000000    0.000000    0.000000
    0.900000    0.000000    0.000000    0.000000
    1.000000    0.000000    0.000000    0.000000
    1.100000    0.000054    0.000005    0.000006
    1.200000    0.003218    0.000462    0.000308
    1.300000    0.038971    0.011906    0.002724
    1.400000    0.134025    0.105501    0.006317
    1.500000    0.337226    0.357589    0.010615
    1.600000    0.787702    0.638474    0.022273
    1.700000    1.254214    1.248237    0.058796
    1.800000    1.006111    1.550324    0.101372
    1.900000    0.524298    0.780781    0.189077
    2.000000    0.372883    0.436501    0.517227
    2.100000    0.370659    0.440815    0.785356
    2.200000    0.505586    0.645864    0.962826
    2.300000    0.711308    0.879533    1.480879
    2.400000    1.489067    1.965550    1.390594
    2.500000    2.295838    2.995423    1.207133
    2.600000    2.084965    2.451673    1.321922
    2.700000    2.386074    2.375012    1.540670
    2.800000    3.036578    3.013285    1.414216
    2.900000    2.810395    2.866269    1.466972
    3.000000    2.272047    2.479810    1.742404
    3.100000    1.646890    1.931690    1.742218
    3.200000    1.195693    1.378726    1.428944
    3.300000    1.104765    1.140566    1.579238
    3.400000    1.161199    1.153095    1.885362
    3.500000    1.074728    1.091665    1.721519
    3.600000    1.024981    1.006118    1.533574
    3.700000    1.107214    0.932287    1.621808
    3.800000    1.109089    0.924122    1.557179
    3.900000    0.957578    0.955519    1.477711
    4.000000    0.913070    1.034819    1.612818
    4.100000    1.025331    0.959072    1.820133
    4.200000    1.356147    1.076688    1.798113
    4.300000    1.439148    1.223207    1.759247
    4.400000    1.311770    1.215600    1.834342
    4.500000    1.292604    1.216069    1.980286
    4.600000    1.424108    1.266434    2.107914
    4.700000    1.566916    1.293316    2.516266
    4.800000    1.603011    1.321296    3.003182
    4.900000    1.533236    1.388467    2.948910
    5.000000    1.589873    1.499083    2.855659
    5.100000    1.646031    1.648951    2.932442
```

### At 300 K, pattern 2, forward

The least gap on the mesh is 0.6308 eV. VASP printed these diagonal components:

```
  frequency dependent IMAGINARY DIELECTRIC FUNCTION (independent particle, no local field effects) density-density
     E(ev)      X         Y         Z
    0.500000    0.000000    0.000000    0.000000
    0.600000    0.000003    0.000000    0.000000
    0.700000    0.000784    0.000125    0.000002
    0.800000    0.027933    0.006808    0.000083
    0.900000    0.218138    0.084177    0.000787
    1.000000    1.126196    0.560401    0.003899
    1.100000    1.971355    1.299705    0.010421
    1.200000    1.605439    1.881915    0.024449
    1.300000    1.464760    2.474642    0.044915
    1.400000    0.649041    1.279166    0.152750
    1.500000    0.324407    0.643822    0.979404
    1.600000    0.228574    0.395803    1.574789
    1.700000    0.281462    0.317886    1.120525
    1.800000    0.903388    0.957520    0.671379
    1.900000    1.219892    1.496103    1.006735
    2.000000    0.779575    1.104569    1.129421
    2.100000    0.863479    1.163251    0.963551
    2.200000    0.942080    1.343846    0.721739
    2.300000    1.023170    1.346348    0.871660
    2.400000    1.131687    1.162404    1.337199
    2.500000    1.509220    1.503052    1.303178
    2.600000    2.217470    2.282714    0.951507
    2.700000    2.313679    2.224667    1.059765
    2.800000    2.507725    2.219917    1.277477
    2.900000    2.238191    2.313249    1.398312
    3.000000    1.803109    2.045101    1.474145
    3.100000    1.649497    1.816773    2.036805
    3.200000    1.573894    1.617940    2.250624
    3.300000    1.398000    1.365651    2.040899
    3.400000    1.232501    1.324057    1.677446
    3.500000    1.129230    1.265212    1.786423
    3.600000    1.171160    1.205577    1.999366
    3.700000    1.251028    1.216826    1.965327
    3.800000    1.281324    1.182408    1.899432
    3.900000    1.329604    1.303632    1.856320
    4.000000    1.277496    1.347548    1.746357
    4.100000    1.283675    1.299692    1.651707
    4.200000    1.371075    1.377706    1.679860
    4.300000    1.448680    1.356379    1.698748
    4.400000    1.444037    1.295813    1.789256
    4.500000    1.502960    1.313208    1.936218
    4.600000    1.529890    1.393854    2.052721
    4.700000    1.486425    1.450448    2.087044
    4.800000    1.430156    1.438119    2.180642
    4.900000    1.439596    1.470797    2.468606
    5.000000    1.469395    1.527375    2.649903
    5.100000    1.566099    1.573478    2.621014
```

### At 300 K, pattern 2, reversed

The least gap on the mesh is 0.8973 eV. VASP printed these diagonal components:

```
  frequency dependent IMAGINARY DIELECTRIC FUNCTION (independent particle, no local field effects) density-density
     E(ev)      X         Y         Z
    0.500000    0.000000    0.000000    0.000000
    0.600000    0.000000    0.000000    0.000000
    0.700000    0.000000    0.000000    0.000000
    0.800000    0.000000    0.000000    0.000000
    0.900000    0.000000    0.000000    0.000000
    1.000000    0.000000    0.000000    0.000000
    1.100000    0.000048    0.000104    0.000010
    1.200000    0.003244    0.005315    0.000467
    1.300000    0.066201    0.084315    0.003715
    1.400000    0.561563    0.657132    0.008038
    1.500000    1.443665    1.488882    0.016784
    1.600000    1.228838    1.117873    0.026958
    1.700000    0.507693    0.522835    0.031294
    1.800000    0.477869    0.717650    0.039582
    1.900000    0.532348    0.790958    0.167694
    2.000000    0.778576    0.930291    0.937118
    2.100000    1.130898    1.270550    1.480794
    2.200000    1.371947    1.456093    1.167744
    2.300000    1.707314    1.772820    1.385536
    2.400000    1.795923    1.908308    1.433725
    2.500000    2.234724    2.190556    1.212803
    2.600000    2.507850    2.592271    1.153409
    2.700000    2.503348    2.847232    1.198458
    2.800000    2.359250    2.503996    1.114475
    2.900000    2.084623    2.159904    1.126403
    3.000000    2.168863    2.581907    1.191793
    3.100000    1.683076    2.087413    1.178909
    3.200000    1.102243    1.288926    1.065347
    3.300000    1.065968    1.149295    0.985359
    3.400000    1.212266    1.196357    0.994901
    3.500000    1.265957    1.166988    1.233418
    3.600000    1.433430    1.201591    1.600895
    3.700000    1.537810    1.264656    1.815068
    3.800000    1.489124    1.307338    1.931517
    3.900000    1.535557    1.427868    2.106616
    4.000000    1.452872    1.405302    2.552673
    4.100000    1.237783    1.290555    2.532264
    4.200000    1.142847    1.215334    2.234301
    4.300000    1.121227    1.215400    2.185618
    4.400000    1.153144    1.230277    2.404015
    4.500000    1.243295    1.211441    2.498959
    4.600000    1.335165    1.232829    2.327564
    4.700000    1.412706    1.281459    2.282055
    4.800000    1.386060    1.294395    2.272017
    4.900000    1.354173    1.279511    2.169205
    5.000000    1.358133    1.333727    2.347345
    5.100000    1.367874    1.411459    2.740599
```

### The onset and the weight

VASP's data file has the same curves more finely. Averaged over the three directions, over steps of 0.02 eV, and over each pair of arrangements, they are:

```
E (eV), at rest, pattern 1, pattern 2
0.68 0.0000 0.0000 0.0001
0.70 0.0000 0.0000 0.0002
0.72 0.0000 0.0000 0.0004
0.74 0.0000 0.0000 0.0008
0.76 0.0000 0.0000 0.0017
0.78 0.0000 0.0000 0.0033
0.80 0.0000 0.0000 0.0059
0.82 0.0000 0.0000 0.0099
0.84 0.0000 0.0000 0.0156
0.86 0.0000 0.0000 0.0237
0.88 0.0000 0.0000 0.0350
0.90 0.0000 0.0000 0.0510
0.92 0.0000 0.0000 0.0738
0.94 0.0000 0.0000 0.1066
0.96 0.0000 0.0000 0.1520
0.98 0.0000 0.0000 0.2112
1.00 0.0000 0.0000 0.2821
1.02 0.0000 0.0000 0.3585
1.04 0.0000 0.0001 0.4310
1.06 0.0000 0.0002 0.4899
1.08 0.0000 0.0005 0.5285
1.10 0.0000 0.0013 0.5459
1.12 0.0000 0.0032 0.5480
1.14 0.0000 0.0072 0.5447
1.16 0.0000 0.0150 0.5465
1.18 0.0000 0.0290 0.5603
1.20 0.0000 0.0523 0.5874
1.22 0.0000 0.0878 0.6231
1.24 0.0000 0.1377 0.6591
1.26 0.0000 0.2019 0.6862
1.28 0.0001 0.2778 0.6972
1.30 0.0002 0.3602 0.6886
1.32 0.0004 0.4422 0.6623
1.34 0.0009 0.5171 0.6249
1.36 0.0019 0.5800 0.5867
1.38 0.0035 0.6286 0.5595
1.40 0.0061 0.6628 0.5530
1.42 0.0103 0.6833 0.5724
1.44 0.0167 0.6908 0.6170
1.46 0.0259 0.6855 0.6800
1.48 0.0391 0.6675 0.7504
1.50 0.0572 0.6384 0.8150
1.52 0.0809 0.6020 0.8614
1.54 0.1099 0.5645 0.8805
1.56 0.1428 0.5331 0.8680
1.58 0.1768 0.5145 0.8259
1.60 0.2084 0.5127 0.7614
1.62 0.2340 0.5290 0.6852
1.64 0.2517 0.5608 0.6088
1.66 0.2622 0.6032 0.5423
1.68 0.2699 0.6499 0.4930
1.70 0.2827 0.6942 0.4651
1.72 0.3112 0.7301 0.4599
1.74 0.3666 0.7526 0.4769
1.76 0.4581 0.7581 0.5135
1.78 0.5888 0.7447 0.5658
1.80 0.7535 0.7132 0.6281
1.82 0.9367 0.6668 0.6940
1.84 1.1146 0.6118 0.7562
1.86 1.2590 0.5562 0.8083
1.88 1.3444 0.5085 0.8459
1.90 1.3546 0.4764 0.8682
1.92 1.2874 0.4646 0.8785
1.94 1.1556 0.4747 0.8839
1.96 0.9840 0.5044 0.8926
1.98 0.8036 0.5487 0.9117
2.00 0.6445 0.6015 0.9440
2.02 0.5296 0.6569 0.9878
2.04 0.4710 0.7112 1.0369
2.06 0.4685 0.7637 1.0836
2.08 0.5115 0.8163 1.1209
2.10 0.5821 0.8717 1.1446
2.12 0.6612 0.9322 1.1549
2.14 0.7333 0.9974 1.1558
2.16 0.7908 1.0646 1.1540
2.18 0.8352 1.1294 1.1563
2.20 0.8744 1.1874 1.1680
2.22 0.9186 1.2354 1.1916
2.24 0.9746 1.2726 1.2260
2.26 1.0438 1.3007 1.2674
2.28 1.1213 1.3230 1.3107
2.30 1.1996 1.3438 1.3507
2.32 1.2723 1.3675 1.3839
2.34 1.3377 1.3984 1.4091
2.36 1.4000 1.4402 1.4280
2.38 1.4673 1.4954 1.4441
2.40 1.5478 1.5648 1.4619
2.42 1.6449 1.6461 1.4853
2.44 1.7549 1.7340 1.5167
2.46 1.8677 1.8216 1.5567
2.48 1.9704 1.9014 1.6047
2.50 2.0532 1.9685 1.6592
2.52 2.1124 2.0209 1.7185
2.54 2.1519 2.0602 1.7804
2.56 2.1813 2.0897 1.8422
2.58 2.2125 2.1137 1.9001
2.60 2.2574 2.1355 1.9501
2.62 2.3258 2.1579 1.9886
2.64 2.4246 2.1830 2.0136
2.66 2.5554 2.2128 2.0257
2.68 2.7126 2.2488 2.0279
2.70 2.8812 2.2915 2.0244
2.72 3.0386 2.3387 2.0192
2.74 3.1579 2.3850 2.0146
2.76 3.2155 2.4227 2.0108
2.78 3.1971 2.4428 2.0057
2.80 3.1020 2.4377 1.9967
2.82 2.9429 2.4042 1.9818
2.84 2.7421 2.3442 1.9606
2.86 2.5245 2.2646 1.9352
2.88 2.3118 2.1760 1.9092
2.90 2.1185 2.0891 1.8873
2.92 1.9504 2.0128 1.8728
2.94 1.8066 1.9515 1.8670
2.96 1.6819 1.9056 1.8686
2.98 1.5703 1.8716 1.8737
3.00 1.4672 1.8444 1.8770
3.02 1.3704 1.8183 1.8733
3.04 1.2800 1.7890 1.8587
3.06 1.1973 1.7535 1.8312
3.08 1.1242 1.7107 1.7913
3.10 1.0616 1.6611 1.7417
3.12 1.0098 1.6063 1.6864
3.14 0.9685 1.5493 1.6297
3.16 0.9372 1.4930 1.5756
3.18 0.9159 1.4408 1.5266
3.20 0.9049 1.3954 1.4835
3.22 0.9052 1.3593 1.4461
3.24 0.9175 1.3343 1.4133
3.26 0.9420 1.3215 1.3840
3.28 0.9778 1.3214 1.3578
3.30 1.0235 1.3330 1.3344
3.32 1.0770 1.3542 1.3143
3.34 1.1362 1.3815 1.2980
3.36 1.1993 1.4109 1.2857
3.38 1.2649 1.4381 1.2775
3.40 1.3314 1.4594 1.2731
3.42 1.3971 1.4724 1.2722
3.44 1.4591 1.4761 1.2748
3.46 1.5144 1.4709 1.2812
3.48 1.5596 1.4581 1.2922
3.50 1.5918 1.4401 1.3082
3.52 1.6093 1.4195 1.3291
3.54 1.6120 1.3995 1.3540
3.56 1.6008 1.3828 1.3813
3.58 1.5781 1.3719 1.4089
3.60 1.5467 1.3682 1.4352
3.62 1.5096 1.3720 1.4584
3.64 1.4697 1.3828 1.4777
3.66 1.4291 1.3987 1.4924
3.68 1.3896 1.4171 1.5024
3.70 1.3521 1.4351 1.5082
3.72 1.3175 1.4494 1.5107
3.74 1.2863 1.4573 1.5110
3.76 1.2596 1.4574 1.5107
3.78 1.2381 1.4494 1.5117
3.80 1.2230 1.4347 1.5154
3.82 1.2148 1.4157 1.5234
3.84 1.2136 1.3956 1.5360
3.86 1.2190 1.3772 1.5529
3.88 1.2298 1.3628 1.5726
3.90 1.2442 1.3533 1.5932
3.92 1.2603 1.3484 1.6119
3.94 1.2766 1.3468 1.6264
3.96 1.2918 1.3464 1.6348
3.98 1.3056 1.3455 1.6360
4.00 1.3185 1.3431 1.6300
4.02 1.3312 1.3390 1.6181
4.04 1.3449 1.3340 1.6020
4.06 1.3605 1.3291 1.5841
4.08 1.3786 1.3257 1.5661
4.10 1.3996 1.3245 1.5494
4.12 1.4232 1.3263 1.5350
4.14 1.4489 1.3312 1.5232
4.16 1.4751 1.3391 1.5142
4.18 1.5001 1.3494 1.5078
4.20 1.5216 1.3616 1.5036
4.22 1.5373 1.3748 1.5012
4.24 1.5458 1.3881 1.5001
4.26 1.5469 1.4007 1.5001
4.28 1.5418 1.4119 1.5014
4.30 1.5325 1.4213 1.5045
4.32 1.5211 1.4288 1.5098
4.34 1.5090 1.4346 1.5175
4.36 1.4966 1.4389 1.5276
4.38 1.4830 1.4423 1.5395
4.40 1.4673 1.4455 1.5528
4.42 1.4488 1.4493 1.5668
4.44 1.4276 1.4546 1.5808
4.46 1.4045 1.4620 1.5943
4.48 1.3807 1.4722 1.6068
4.50 1.3571 1.4850 1.6176
4.52 1.3345 1.5002 1.6263
4.54 1.3130 1.5171 1.6329
4.56 1.2930 1.5355 1.6378
4.58 1.2753 1.5553 1.6418
4.60 1.2616 1.5773 1.6454
4.62 1.2541 1.6026 1.6492
4.64 1.2549 1.6325 1.6536
4.66 1.2654 1.6678 1.6583
4.68 1.2852 1.7085 1.6629
4.70 1.3126 1.7531 1.6666
4.72 1.3447 1.7984 1.6691
4.74 1.3784 1.8407 1.6700
4.76 1.4110 1.8758 1.6696
4.78 1.4418 1.9002 1.6683
4.80 1.4714 1.9126 1.6670
4.82 1.5024 1.9135 1.6669
4.84 1.5376 1.9055 1.6691
4.86 1.5800 1.8925 1.6748
4.88 1.6311 1.8783 1.6842
4.90 1.6911 1.8667 1.6971
4.92 1.7589 1.8599 1.7127
4.94 1.8321 1.8593 1.7296
4.96 1.9079 1.8648 1.7469
4.98 1.9834 1.8758 1.7640
5.00 2.0557 1.8906 1.7810
5.02 2.1220 1.9075 1.7985
5.04 2.1798 1.9248 1.8170
5.06 2.2273 1.9411 1.8369
5.08 2.2630 1.9557 1.8581
5.10 2.2865 1.9680 1.8801
5.12 2.2981 1.9784 1.9021
```

Each is summed from zero, a row standing for 0.01 eV on either side, and the table gives the photon energy by which the area reaches each value. Areas are used since the mesh leaves spikes in the curve itself.

| Area under ε₂ from zero (eV) | Reached at rest by (eV) | At 300 K, pattern 1 (eV) | At 300 K, pattern 2 (eV) | Shift (meV) |
| --- | --- | --- | --- | --- |
| 0.01 | 1.570 | 1.266 | 0.972 | −451 ± 147 |
| 0.03 | 1.660 | 1.325 | 1.038 | −478 ± 143 |
| 0.1 | 1.817 | 1.439 | 1.171 | −512 ± 134 |
| 0.3 | 1.993 | 1.760 | 1.488 | −369 ± 136 |
| 1 | 2.570 | 2.466 | 2.287 | −193 ± 90 |
| 3 | 3.735 | 3.569 | 3.485 | −208 ± 42 |

The area in each window, in eV, shows how the motion changes the absorption there.

| Window (eV) | At rest | At 300 K |
| --- | --- | --- |
| 0.5 to 1.0 | 0.0000 | 0.0083 ± 0.0083 |
| 1.0 to 1.5 | 0.0027 | 0.2170 ± 0.0760 |
| 1.5 to 2.0 | 0.3018 | 0.3295 ± 0.0316 |
| 2.0 to 2.5 | 0.5465 | 0.6336 ± 0.0084 |
| 2.5 to 3.0 | 1.2187 | 1.0271 ± 0.0622 |
| 3.0 to 3.5 | 0.5801 | 0.7455 ± 0.0036 |
| 3.5 to 4.0 | 0.6826 | 0.7254 ± 0.0278 |
| 4.0 to 4.5 | 0.7273 | 0.7343 ± 0.0383 |
| 4.5 to 5.0 | 0.7406 | 0.8585 ± 0.0212 |

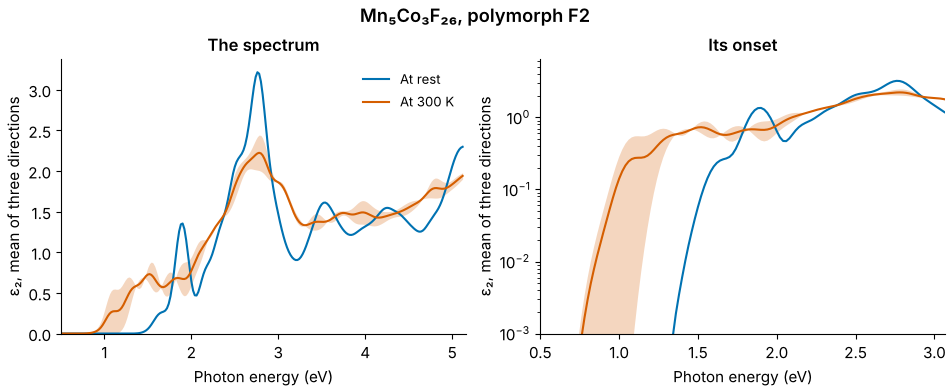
The imaginary part of the permittivity in a supercell of 68 atoms, at rest and displaced as at 300 K, on a linear and a logarithmic scale. The shading spans the two pairs of arrangements. Both curves have the same Gaussian smearing of 0.1 eV.

### Limits

The mesh's least gap at rest is 1.16 eV, against 1.10 eV at the wave vectors where the gap's shift is followed. A mesh this coarse can leave false peaks in either curve, and no finer one was tried.

The smallest areas can follow the smearing's tail and each arrangement's outermost levels, whose least gaps on the mesh are 0.63, 0.92, 0.63 and 0.90 eV. Those depend on the supercell's size, so these shifts aren't the gap's.

Electrons and holes don't interact, the gap is that of r²SCAN+rVV10+U, and spin–orbit coupling, thermal expansion and polar waves longer than the supercell are left out.

The bars are half the difference between two pairs of arrangements, and at least one in the last digit. They cover sampling alone, and two pairs can agree by chance.

The displacements are those of PET-MAD's harmonic phonons, and DFT's restoring work on them is 1.05 times the harmonic one.

### Wall time and hardware

VASP, r²SCAN+rVV10+U with spin, self-consistent density and optical spectrum of a supercell of 68 atoms: a median of 104 min of wall time each (88 to 173 over 5 runs, to the nearest minute), on 60 virtual x86-64 CPUs of shared hosts, with one rank on each or on every other one
